# The vibrations of YbVPSe2NO13

The nominal charges in YbVPSe2NO13 are Yb +3, V +5, P +5, Se +4, N +5 and O -2. These are the harmonic vibrations of its low states, in a learned interatomic potential.

## S1, at 0.0 meV/atom

Harmonic phonons, in a supercell of 57 atoms: the mean frequency is 13.85 THz and the highest 47.07 THz.
At Γ, in THz: 0.00 0.00 0.00 1.80 2.04 2.34 2.52 2.91 3.23 3.53 3.66 3.75 4.35 4.46 4.59 5.06 5.30 5.68 6.06 6.25 6.53 7.01 7.23 8.16 8.37 8.73 8.89 9.52 10.51 10.70 10.96 11.73 12.01 12.86 13.52 14.10 15.49 16.13 17.15 19.17 19.75 20.35 21.79 22.69 23.28 24.33 24.98 25.40 27.87 28.21 30.78 31.20 31.65 33.81 34.97 40.58 47.00
This small supercell only interpolates most wave vectors, so imaginary modes in it are weak evidence of instability. They came out at q = (0.5, 0.5, 0.5), 2.13i THz; q = (0, 0.5, 0), 2.04i THz; q = (0.5, 0, 0), 1.99i THz; q = (0.333, -0.333, -0.333), 1.94i THz.
On the mesh, 2.3% of the modes came out below 0.3i THz. Imaginary modes count as real in what follows.
The zero-point energy is 86.3 meV/atom. The vibrational free energy is 54.3 meV/atom at 300 K and -152.4 at 900 K, with entropies of 2.46 and 5.18 k per atom.

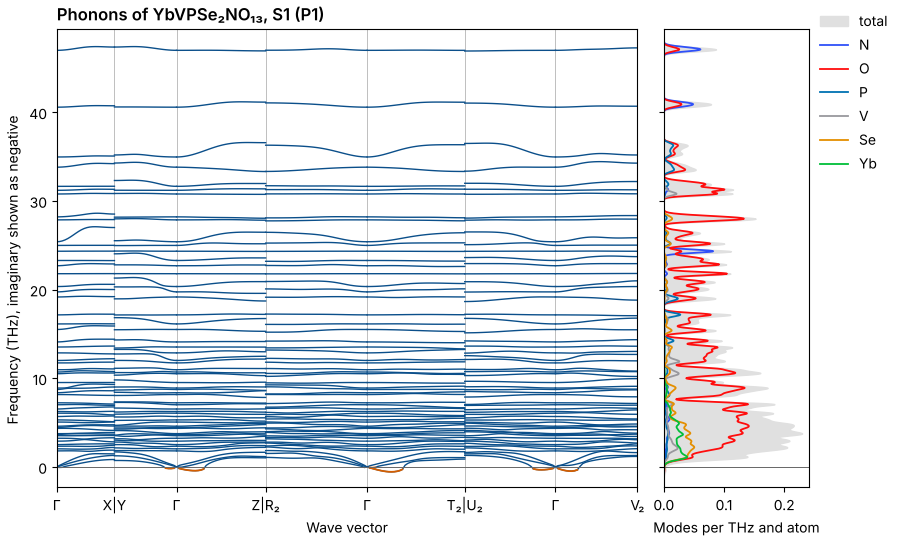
The phonon dispersion of S1, the lowest state, and its density of states by element, from finite displacements in a supercell of 1216 atoms in the learned potential, with no splitting of longitudinal and transverse optical modes at Γ. A branch dips to 0.56i THz, but only where it is interpolated: at the wave vectors that the supercell holds, none is imaginary. The search's smaller supercell had given 2.13i THz at q = (0.5, 0.5, 0.5), which this one doesn't bear out. The top tenth of the frequency range, which ends near 47.5 THz, is 70% N and 30% O by kinetic energy, and the lowest 15% of the modes are 46% O, 25% Se and 16% Yb.

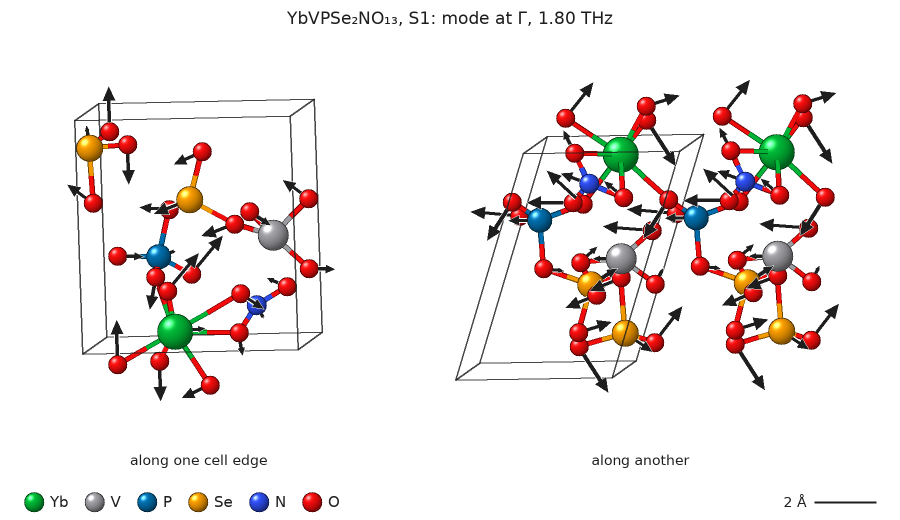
The lowest optical mode at Γ, in S1: 1.80 THz (60 cm⁻¹). By kinetic energy it is 61% O and 25% Se. The arrows give the atoms' displacements, much enlarged and seen along two edges of the cell. Those under 15% of the largest are left out.

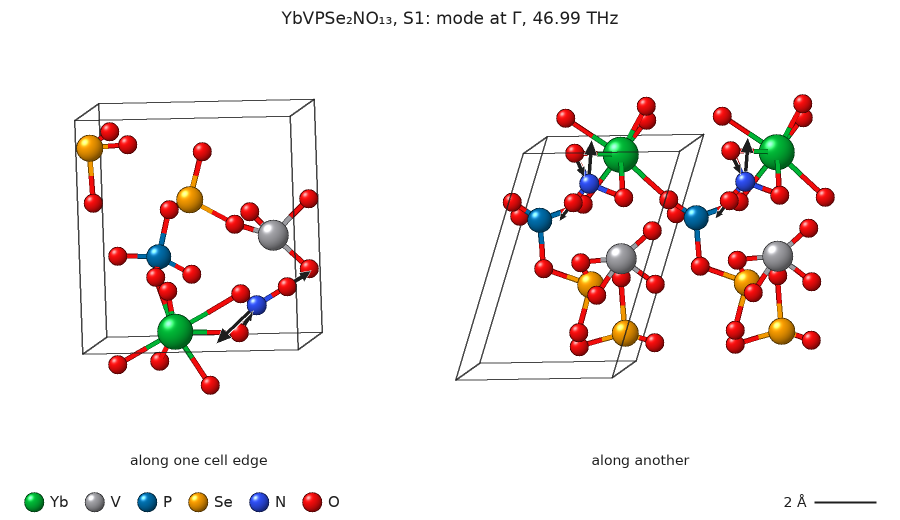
The highest mode at Γ, in S1: 46.99 THz (1567 cm⁻¹). By kinetic energy it is 70% N and 30% O. The arrows give the atoms' displacements, much enlarged and seen along two edges of the cell. Those under 15% of the largest are left out.

## S3, at +2.2 meV/atom

Harmonic phonons, in a supercell of 57 atoms: the mean frequency is 13.87 THz and the highest 47.89 THz.
At Γ, in THz: 0.00 0.00 0.00 1.53 2.01 2.60 2.70 3.28 3.47 3.54 3.81 3.98 4.29 4.88 5.05 5.23 5.52 6.02 6.07 6.24 6.71 7.45 7.81 8.03 8.48 8.73 9.15 9.42 9.87 10.64 11.27 12.08 12.32 12.90 13.10 13.73 14.73 15.70 16.78 18.51 18.97 19.43 21.62 23.20 23.48 24.35 24.77 25.55 28.03 28.57 30.70 31.38 31.63 31.96 34.33 39.75 47.35
This small supercell only interpolates most wave vectors, so imaginary modes in it are weak evidence of instability. They came out at q = (0, 0.5, 0.5), 2.10i THz; q = (0, 0.333, 0.333), 2.08i THz; q = (0, 0.5, 0), 2.03i THz; q = (0, 0.333, -0.333), 1.89i THz.
On the mesh, 2.2% of the modes came out below 0.3i THz. Imaginary modes count as real in what follows.
The zero-point energy is 86.3 meV/atom. The vibrational free energy is 55.7 meV/atom at 300 K and -147.6 at 900 K, with entropies of 2.39 and 5.12 k per atom.

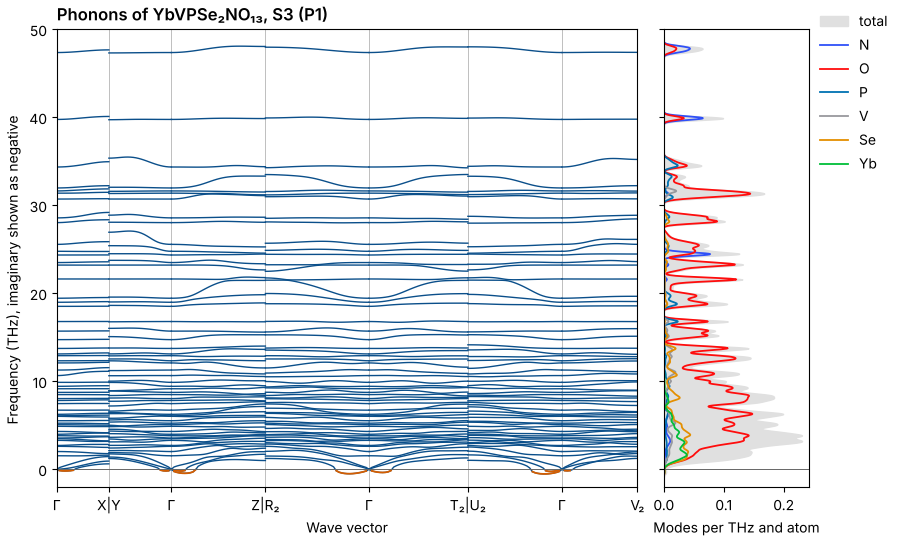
The phonon dispersion of S3, at +2.2 meV/atom, and its density of states by element, from finite displacements in a supercell of 608 atoms in the learned potential, with no splitting of longitudinal and transverse optical modes at Γ. A branch dips to 0.53i THz, but only where it is interpolated: at the wave vectors that the supercell holds, none is imaginary. The search's smaller supercell had given 2.10i THz at q = (0, 0.5, 0.5), which this one doesn't bear out. The top tenth of the frequency range, which ends near 48.1 THz, is 68% N and 32% O by kinetic energy, and the lowest 15% of the modes are 45% O, 23% Se and 20% Yb.

## S5, at +3.8 meV/atom

Harmonic phonons, in a supercell of 76 atoms: the mean frequency is 13.91 THz and the highest 46.42 THz.
This small supercell only interpolates most wave vectors, so imaginary modes in it are weak evidence of instability. They came out at q = (0, 0.5, 0.5), 1.42i THz (its cell is too large to follow); q = (0, 0.5, 0), 1.28i THz (its cell is too large to follow); q = (0, 0, 0.5), 1.15i THz (its cell is too large to follow); q = (0.5, 0, 0), 0.90i THz (its cell is too large to follow).
On the mesh, 1.3% of the modes came out below 0.3i THz. Imaginary modes count as real in what follows.
The zero-point energy is 86.4 meV/atom. The vibrational free energy is 56.1 meV/atom at 300 K and -146.2 at 900 K, with entropies of 2.37 and 5.10 k per atom.

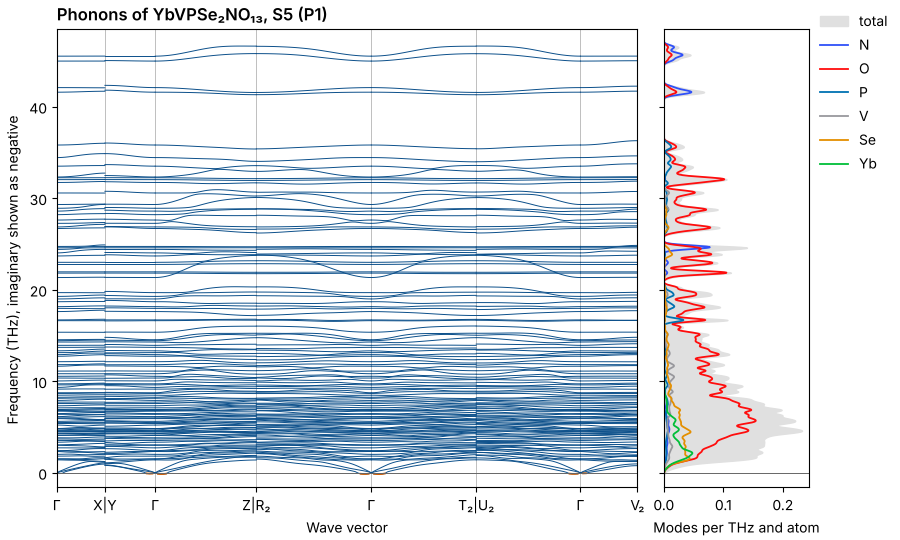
The phonon dispersion of S5, at +3.8 meV/atom, and its density of states by element, from finite displacements in a supercell of 608 atoms in the learned potential, with no splitting of longitudinal and transverse optical modes at Γ. A branch dips to 0.14i THz, but only where it is interpolated: at the wave vectors that the supercell holds, none is imaginary. The search's smaller supercell had given 1.42i THz at q = (0, 0.5, 0.5), which this one doesn't bear out. The top tenth of the frequency range, which ends near 46.7 THz, is 70% N and 30% O by kinetic energy, and the lowest 15% of the modes are 43% O, 24% Se and 21% Yb.
